# The electronic structure of Sr3Y13Al4, state by state (part 1 of 2)

Sr3Y13Al4 is treated as an alloy, with no charges. A search with a learned interatomic potential found its low states, of which a few were chosen to stand for the rest. The states were relaxed in DFT (VASP 6.6.1, r²SCAN+rVV10, PAW, a cutoff of 600 eV, no spin-orbit coupling and no U), keeping their symmetry. They were picked by the potential's energies, as the lowest states of the close polymorphs and of some unlike ones, with samples of the orderings, so some low states are left out. The relaxations used a coarser k-mesh than the final energies and bands. A structure is given by its space group, its conventional cell in Å and degrees, and one atom of each site, with its Wyckoff position and fractional coordinates. Wave vectors and meshes refer to the primitive cell that was calculated, which isn't always the one printed. An atom's neighbours are those within 1.2 times the distance of its nearest, with each distance scaled by the two atoms' covalent radii, and any within the sum of those radii.

F1-1, one ordering of polymorph F1, has 20 atoms in the cell that was calculated.
Its relaxation, from the learned potential's structure, with the volume in Å³/atom, the pressure in GPa, the largest force in eV/Å and the energy in meV/atom above the last step's:
31.296 +0.52 0.081 +2.11
31.926 -0.20 0.080 +1.49
31.744 +0.03 0.026 +0.03
31.749 -0.06 0.004 -0.01
31.680 -0.22 0.023 +0.03
31.027 +0.61 0.164 +3.77
31.560 +0.17 0.023 +0.17
31.615 +0.13 0.013 +0.07
31.746 +0.04 0.015 0.00
31.748 -0.03 0.008 0.00
Relaxed:
C2/m; a 12.528, b 3.824, c 26.657, α 90.0, β 96.0, γ 90.0
Sr 4i 0.779 0.000 0.075
Sr 2b 0.000 0.500 0.000
Y 4i 0.941 0.500 0.628
Y 2d 0.000 0.500 0.500
Y 4i 0.777 0.000 0.551
Y 4i 0.782 0.500 0.322
Y 4i 0.503 0.500 0.270
Y 4i 0.565 0.500 0.148
Y 4i 0.840 0.500 0.193
Al 4i 0.609 0.500 0.589
Al 4i 0.674 0.000 0.234
Sr has 12 neighbours at 3.70–4.41 Å; Y has 11 to 14 neighbours at 3.09–3.96 Å; Al has 8 neighbours at 3.09–3.24 Å.

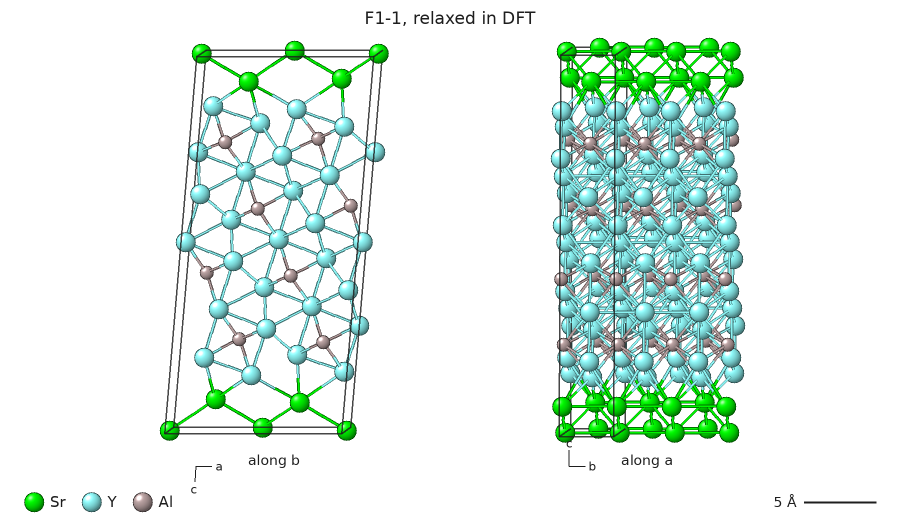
F1-1, relaxed in DFT, seen along b (left) and along a (right), with its conventional cell outlined.

Volume 31.75 Å³/atom. Energy 0.0 meV/atom above DFT's lowest, where the learned potential had 0.0 above its own lowest of these.
On the final k-mesh, 9×6×2, the largest force is 0.060 eV/Å.
It is a metal, with 1.010 states per eV and atom at the Fermi level, whose weight in the atoms' spheres is 64% Y d, 21% Y p and 7% Sr d.
The relaxation and the bands in r²SCAN+rVV10 took 19190 s on 16 CPU cores (AMD EPYC).
The bands nearest the Fermi level, in eV from it:
Γ: -1.20 -1.06 -0.65 -0.45 -0.39 -0.31 -0.23 -0.15 0.04 0.06 0.07 0.11 0.15 0.38 0.45 0.66
C: -1.12 -1.09 -1.07 -1.02 -0.98 -0.92 -0.75 -0.75 -0.60 -0.57 -0.38 -0.29 0.00 0.10 0.12 0.15
C_2: -1.12 -1.09 -1.07 -1.02 -0.98 -0.92 -0.75 -0.75 -0.60 -0.57 -0.38 -0.29 0.00 0.10 0.12 0.15
Y_2: -0.89 -0.89 -0.77 -0.73 -0.65 -0.59 -0.44 -0.25 -0.15 0.03 0.11 0.14 0.17 0.51 0.66 0.85
M_2: -0.90 -0.88 -0.74 -0.74 -0.65 -0.59 -0.44 -0.24 -0.10 -0.07 0.11 0.12 0.20 0.53 0.69 0.85
D: -1.11 -1.10 -1.06 -1.02 -0.99 -0.91 -0.77 -0.71 -0.63 -0.57 -0.37 -0.28 -0.01 0.10 0.14 0.14
D_2: -1.11 -1.10 -1.06 -1.02 -0.99 -0.91 -0.77 -0.71 -0.63 -0.57 -0.37 -0.28 -0.01 0.10 0.14 0.14
A: -1.26 -1.08 -0.61 -0.42 -0.37 -0.32 -0.21 -0.17 0.00 0.03 0.07 0.11 0.16 0.44 0.46 0.61
L_2: -1.23 -1.13 -1.11 -1.04 -1.02 -0.91 -0.90 -0.69 -0.67 -0.66 -0.34 -0.34 -0.01 0.11 0.16 0.26
V_2: -1.22 -1.14 -1.11 -1.04 -1.02 -0.92 -0.86 -0.79 -0.68 -0.57 -0.37 -0.35 0.02 0.09 0.16 0.27
0.1 of the way from Γ to C: -1.20 -1.03 -0.64 -0.47 -0.41 -0.29 -0.26 -0.17 0.03 0.04 0.06 0.09 0.14 0.36 0.42 0.61
0.2 of the way from Γ to C: -1.18 -0.96 -0.60 -0.52 -0.47 -0.35 -0.26 -0.22 -0.07 -0.07 0.00 0.04 0.13 0.30 0.33 0.47
0.3 of the way from Γ to C: -1.06 -0.90 -0.62 -0.59 -0.59 -0.50 -0.39 -0.33 -0.29 -0.25 -0.09 -0.04 0.10 0.19 0.21 0.30
0.4 of the way from Γ to C: -1.01 -0.96 -0.88 -0.76 -0.72 -0.58 -0.57 -0.52 -0.32 -0.31 -0.17 -0.11 -0.03 0.10 0.10 0.20
0.5 of the way from Γ to C: -1.23 -1.15 -1.10 -0.87 -0.81 -0.61 -0.48 -0.44 -0.33 -0.32 -0.26 -0.18 -0.13 0.01 0.05 0.11
0.6 of the way from Γ to C: -1.36 -1.26 -1.25 -0.87 -0.80 -0.68 -0.47 -0.42 -0.40 -0.36 -0.30 -0.17 -0.11 -0.05 0.08 0.13
0.7 of the way from Γ to C: -1.36 -1.22 -1.21 -0.86 -0.82 -0.78 -0.56 -0.52 -0.47 -0.46 -0.33 -0.15 -0.06 -0.02 0.20 0.23
0.8 of the way from Γ to C: -1.31 -1.13 -1.11 -0.91 -0.91 -0.86 -0.71 -0.62 -0.54 -0.50 -0.32 -0.29 -0.02 0.04 0.23 0.25
0.9 of the way from Γ to C: -1.16 -1.08 -1.02 -1.00 -0.96 -0.90 -0.85 -0.74 -0.54 -0.52 -0.42 -0.30 0.01 0.07 0.20 0.22
0.1 of the way from C_2 to Y_2: -1.22 -1.12 -1.11 -1.05 -0.94 -0.90 -0.70 -0.65 -0.64 -0.52 -0.29 -0.25 -0.06 0.01 0.03 0.09
0.2 of the way from C_2 to Y_2: -1.30 -1.20 -1.12 -1.07 -0.88 -0.84 -0.64 -0.62 -0.61 -0.46 -0.24 -0.20 -0.11 -0.07 -0.04 0.09
0.3 of the way from C_2 to Y_2: -1.39 -1.31 -1.13 -1.02 -0.84 -0.76 -0.62 -0.57 -0.50 -0.41 -0.25 -0.24 -0.13 -0.07 0.00 0.01
0.4 of the way from C_2 to Y_2: -1.39 -1.29 -1.16 -0.91 -0.86 -0.66 -0.61 -0.49 -0.38 -0.37 -0.33 -0.23 -0.12 -0.07 -0.01 0.10
0.5 of the way from C_2 to Y_2: -1.17 -1.14 -1.04 -0.93 -0.80 -0.58 -0.58 -0.42 -0.42 -0.35 -0.34 -0.10 -0.09 -0.05 0.10 0.21
0.6 of the way from C_2 to Y_2: -1.01 -0.91 -0.81 -0.77 -0.72 -0.59 -0.50 -0.49 -0.37 -0.34 -0.29 -0.05 -0.03 0.16 0.26 0.31
0.7 of the way from C_2 to Y_2: -0.91 -0.82 -0.70 -0.64 -0.64 -0.58 -0.55 -0.42 -0.32 -0.25 -0.18 0.02 0.03 0.37 0.41 0.45
0.8 of the way from C_2 to Y_2: -0.88 -0.84 -0.72 -0.68 -0.60 -0.59 -0.48 -0.33 -0.23 -0.11 -0.04 0.08 0.10 0.43 0.57 0.66
0.9 of the way from C_2 to Y_2: -0.88 -0.87 -0.76 -0.71 -0.64 -0.59 -0.45 -0.27 -0.17 -0.01 0.07 0.12 0.15 0.49 0.64 0.79
0.1 of the way from Y_2 to Γ: -0.91 -0.88 -0.78 -0.73 -0.65 -0.58 -0.44 -0.25 -0.14 0.00 0.08 0.13 0.25 0.50 0.66 0.85
0.2 of the way from Y_2 to Γ: -0.95 -0.89 -0.80 -0.72 -0.65 -0.56 -0.43 -0.27 -0.11 -0.06 0.04 0.17 0.33 0.50 0.64 0.77
0.3 of the way from Y_2 to Γ: -1.02 -0.91 -0.81 -0.72 -0.65 -0.54 -0.42 -0.29 -0.08 -0.07 0.04 0.21 0.40 0.48 0.56 0.72
0.4 of the way from Y_2 to Γ: -1.10 -0.92 -0.84 -0.73 -0.66 -0.50 -0.41 -0.30 -0.08 -0.05 0.08 0.24 0.42 0.44 0.51 0.70
0.5 of the way from Y_2 to Γ: -1.18 -0.91 -0.85 -0.75 -0.65 -0.45 -0.38 -0.31 -0.10 0.01 0.12 0.24 0.34 0.46 0.49 0.70
0.6 of the way from Y_2 to Γ: -1.19 -0.91 -0.80 -0.77 -0.61 -0.38 -0.33 -0.30 -0.12 0.06 0.14 0.23 0.29 0.47 0.50 0.63
0.7 of the way from Y_2 to Γ: -1.17 -0.94 -0.76 -0.69 -0.55 -0.31 -0.30 -0.27 -0.14 0.05 0.15 0.22 0.29 0.45 0.50 0.57
0.8 of the way from Y_2 to Γ: -1.19 -0.99 -0.72 -0.58 -0.47 -0.31 -0.25 -0.19 -0.14 0.03 0.12 0.23 0.27 0.42 0.45 0.60
0.9 of the way from Y_2 to Γ: -1.20 -1.03 -0.67 -0.49 -0.40 -0.31 -0.22 -0.17 -0.04 0.02 0.09 0.16 0.22 0.39 0.45 0.65
0.1 of the way from Γ to M_2: -1.19 -1.04 -0.68 -0.48 -0.40 -0.32 -0.22 -0.17 -0.03 0.02 0.10 0.16 0.21 0.39 0.45 0.64
0.2 of the way from Γ to M_2: -1.15 -0.99 -0.76 -0.57 -0.44 -0.33 -0.24 -0.18 -0.14 0.02 0.15 0.20 0.27 0.41 0.47 0.59
0.3 of the way from Γ to M_2: -1.11 -0.96 -0.85 -0.68 -0.50 -0.33 -0.29 -0.27 -0.14 0.04 0.18 0.21 0.29 0.42 0.53 0.56
0.4 of the way from Γ to M_2: -1.09 -0.96 -0.88 -0.78 -0.55 -0.37 -0.34 -0.32 -0.11 0.06 0.16 0.19 0.32 0.43 0.53 0.62
0.5 of the way from Γ to M_2: -1.07 -0.96 -0.90 -0.79 -0.59 -0.45 -0.38 -0.32 -0.09 0.04 0.12 0.19 0.37 0.44 0.51 0.73
0.6 of the way from Γ to M_2: -1.06 -0.92 -0.90 -0.77 -0.61 -0.50 -0.40 -0.32 -0.08 0.00 0.06 0.21 0.40 0.47 0.50 0.76
0.7 of the way from Γ to M_2: -1.01 -0.89 -0.85 -0.75 -0.62 -0.54 -0.42 -0.29 -0.09 -0.03 0.01 0.20 0.42 0.43 0.58 0.81
0.8 of the way from Γ to M_2: -0.95 -0.89 -0.81 -0.74 -0.63 -0.57 -0.43 -0.26 -0.08 -0.05 -0.02 0.20 0.33 0.47 0.65 0.85
0.9 of the way from Γ to M_2: -0.91 -0.89 -0.77 -0.73 -0.64 -0.59 -0.43 -0.24 -0.09 -0.05 0.01 0.20 0.23 0.51 0.68 0.85
0.1 of the way from M_2 to D: -0.90 -0.87 -0.73 -0.73 -0.64 -0.59 -0.45 -0.25 -0.12 -0.10 0.07 0.09 0.19 0.50 0.66 0.79
0.2 of the way from M_2 to D: -0.89 -0.84 -0.69 -0.69 -0.61 -0.59 -0.49 -0.30 -0.19 -0.19 -0.03 0.01 0.17 0.44 0.57 0.65
0.3 of the way from M_2 to D: -0.91 -0.82 -0.67 -0.66 -0.63 -0.60 -0.54 -0.37 -0.30 -0.29 -0.16 -0.10 0.12 0.37 0.40 0.46
0.4 of the way from M_2 to D: -1.02 -0.88 -0.81 -0.77 -0.72 -0.66 -0.48 -0.40 -0.37 -0.34 -0.27 -0.21 0.07 0.15 0.26 0.34
0.5 of the way from M_2 to D: -1.24 -1.08 -1.07 -0.89 -0.80 -0.72 -0.42 -0.40 -0.38 -0.38 -0.36 -0.23 -0.07 -0.01 0.09 0.28
0.6 of the way from M_2 to D: -1.39 -1.33 -1.18 -0.90 -0.81 -0.80 -0.50 -0.49 -0.40 -0.38 -0.33 -0.23 -0.16 -0.10 0.00 0.19
0.7 of the way from M_2 to D: -1.29 -1.23 -1.20 -0.96 -0.91 -0.77 -0.58 -0.58 -0.50 -0.41 -0.26 -0.23 -0.15 -0.08 -0.04 0.11
0.8 of the way from M_2 to D: -1.26 -1.17 -1.14 -1.00 -0.98 -0.81 -0.66 -0.65 -0.56 -0.47 -0.24 -0.21 -0.10 -0.07 -0.04 0.16
0.9 of the way from M_2 to D: -1.22 -1.12 -1.09 -1.03 -1.00 -0.86 -0.71 -0.67 -0.62 -0.53 -0.30 -0.24 -0.06 0.00 0.04 0.12
0.1 of the way from D_2 to A: -1.14 -1.13 -1.01 -0.99 -0.97 -0.92 -0.81 -0.69 -0.68 -0.46 -0.36 -0.32 0.01 0.03 0.22 0.23
0.2 of the way from D_2 to A: -1.30 -1.21 -0.99 -0.97 -0.91 -0.86 -0.68 -0.66 -0.60 -0.36 -0.34 -0.29 -0.02 -0.01 0.23 0.30
0.3 of the way from D_2 to A: -1.35 -1.31 -1.02 -1.01 -0.82 -0.78 -0.57 -0.52 -0.47 -0.38 -0.34 -0.15 -0.08 0.02 0.15 0.22
0.4 of the way from D_2 to A: -1.36 -1.34 -1.11 -1.03 -0.76 -0.68 -0.50 -0.40 -0.37 -0.33 -0.32 -0.16 -0.11 -0.04 0.09 0.18
0.5 of the way from D_2 to A: -1.17 -1.15 -1.14 -0.97 -0.77 -0.61 -0.48 -0.44 -0.37 -0.26 -0.20 -0.17 -0.13 -0.05 0.00 0.22
0.6 of the way from D_2 to A: -1.02 -0.87 -0.85 -0.84 -0.70 -0.59 -0.58 -0.46 -0.38 -0.25 -0.17 -0.04 -0.04 0.01 0.06 0.28
0.7 of the way from D_2 to A: -1.02 -0.90 -0.62 -0.58 -0.57 -0.52 -0.41 -0.30 -0.28 -0.24 -0.08 -0.01 0.11 0.14 0.15 0.37
0.8 of the way from D_2 to A: -1.15 -0.97 -0.61 -0.49 -0.46 -0.39 -0.24 -0.22 -0.08 -0.04 0.00 0.01 0.15 0.29 0.30 0.50
0.9 of the way from D_2 to A: -1.23 -1.05 -0.61 -0.44 -0.40 -0.32 -0.21 -0.18 0.01 0.02 0.05 0.08 0.16 0.41 0.42 0.59
0.1 of the way from A to Γ: -1.26 -1.08 -0.61 -0.43 -0.37 -0.32 -0.21 -0.17 0.00 0.04 0.07 0.11 0.16 0.44 0.46 0.61
0.2 of the way from A to Γ: -1.26 -1.08 -0.61 -0.43 -0.37 -0.32 -0.21 -0.17 0.00 0.04 0.07 0.11 0.16 0.43 0.47 0.61
0.3 of the way from A to Γ: -1.25 -1.07 -0.62 -0.43 -0.38 -0.32 -0.21 -0.17 0.00 0.05 0.07 0.11 0.16 0.42 0.47 0.61
0.4 of the way from A to Γ: -1.25 -1.07 -0.62 -0.43 -0.38 -0.32 -0.21 -0.16 0.00 0.05 0.07 0.11 0.15 0.41 0.47 0.62
0.5 of the way from A to Γ: -1.24 -1.07 -0.63 -0.44 -0.38 -0.32 -0.22 -0.16 0.01 0.06 0.07 0.11 0.15 0.40 0.47 0.62
0.6 of the way from A to Γ: -1.23 -1.06 -0.64 -0.44 -0.38 -0.31 -0.22 -0.16 0.01 0.06 0.07 0.11 0.15 0.39 0.46 0.63
0.7 of the way from A to Γ: -1.22 -1.06 -0.64 -0.44 -0.38 -0.31 -0.22 -0.15 0.02 0.06 0.07 0.11 0.15 0.39 0.46 0.64
0.8 of the way from A to Γ: -1.21 -1.06 -0.65 -0.44 -0.38 -0.31 -0.23 -0.15 0.03 0.06 0.07 0.11 0.15 0.39 0.45 0.65
0.9 of the way from A to Γ: -1.21 -1.06 -0.65 -0.45 -0.38 -0.31 -0.23 -0.15 0.04 0.06 0.07 0.11 0.15 0.38 0.45 0.66
0.1 of the way from L_2 to Γ: -1.27 -1.23 -1.13 -1.09 -1.00 -0.85 -0.82 -0.67 -0.64 -0.56 -0.34 -0.31 -0.03 0.07 0.18 0.25
0.2 of the way from L_2 to Γ: -1.29 -1.21 -1.19 -1.11 -0.92 -0.78 -0.74 -0.58 -0.52 -0.47 -0.32 -0.23 -0.09 0.06 0.17 0.22
0.3 of the way from L_2 to Γ: -1.27 -1.23 -1.18 -0.97 -0.82 -0.80 -0.67 -0.50 -0.42 -0.40 -0.30 -0.20 -0.11 -0.03 0.17 0.21
0.4 of the way from L_2 to Γ: -1.25 -1.14 -1.07 -0.90 -0.78 -0.69 -0.62 -0.50 -0.42 -0.36 -0.28 -0.25 -0.11 -0.09 0.17 0.21
0.5 of the way from L_2 to Γ: -1.13 -1.10 -0.97 -0.82 -0.67 -0.64 -0.58 -0.52 -0.48 -0.35 -0.28 -0.25 -0.09 -0.02 0.16 0.22
0.6 of the way from L_2 to Γ: -0.91 -0.82 -0.78 -0.74 -0.69 -0.57 -0.53 -0.48 -0.40 -0.31 -0.20 -0.17 -0.02 0.08 0.19 0.27
0.7 of the way from L_2 to Γ: -1.00 -0.85 -0.68 -0.62 -0.55 -0.46 -0.35 -0.27 -0.25 -0.21 -0.12 -0.04 0.09 0.19 0.26 0.33
0.8 of the way from L_2 to Γ: -1.13 -0.95 -0.65 -0.53 -0.46 -0.35 -0.26 -0.20 -0.09 -0.06 0.04 0.05 0.16 0.32 0.34 0.45
0.9 of the way from L_2 to Γ: -1.19 -1.03 -0.65 -0.47 -0.40 -0.30 -0.24 -0.17 0.01 0.02 0.07 0.10 0.17 0.37 0.43 0.60
0.1 of the way from Γ to V_2: -1.20 -1.03 -0.65 -0.47 -0.41 -0.30 -0.24 -0.17 0.01 0.02 0.07 0.10 0.17 0.36 0.43 0.61
0.2 of the way from Γ to V_2: -1.15 -0.95 -0.63 -0.55 -0.46 -0.34 -0.27 -0.21 -0.10 -0.06 0.04 0.06 0.15 0.33 0.34 0.46
0.3 of the way from Γ to V_2: -1.01 -0.85 -0.65 -0.64 -0.55 -0.46 -0.33 -0.28 -0.26 -0.22 -0.11 -0.03 0.07 0.20 0.26 0.33
0.4 of the way from Γ to V_2: -0.92 -0.84 -0.77 -0.76 -0.64 -0.56 -0.54 -0.52 -0.37 -0.35 -0.20 -0.12 -0.04 0.09 0.16 0.26
0.5 of the way from Γ to V_2: -1.14 -1.04 -0.95 -0.82 -0.71 -0.62 -0.58 -0.52 -0.47 -0.45 -0.24 -0.17 -0.12 0.00 0.11 0.23
0.6 of the way from Γ to V_2: -1.25 -1.20 -1.07 -0.86 -0.77 -0.69 -0.62 -0.51 -0.48 -0.36 -0.33 -0.18 -0.10 -0.03 0.09 0.24
0.7 of the way from Γ to V_2: -1.27 -1.22 -1.14 -0.96 -0.89 -0.75 -0.65 -0.51 -0.46 -0.44 -0.29 -0.20 -0.07 0.03 0.10 0.21
0.8 of the way from Γ to V_2: -1.30 -1.26 -1.11 -1.03 -0.98 -0.85 -0.72 -0.56 -0.52 -0.44 -0.31 -0.30 -0.04 0.07 0.13 0.24
0.9 of the way from Γ to V_2: -1.24 -1.23 -1.17 -1.04 -0.99 -0.87 -0.85 -0.66 -0.61 -0.55 -0.37 -0.32 0.02 0.04 0.17 0.26
The density of states per eV and atom, smeared by 0.1 eV, against the energy in eV from the Fermi level. An orbital's share counts only what lies in the atoms' spheres. Energies with no states are left out. Columns: total, Al s, Sr d, Y s, Y p, Y d.
-6.6: 0.03 0.00 0.00 0.00 0.00 0.00
-6.4: 0.08 0.01 0.00 0.01 0.00 0.00
-6.2: 0.12 0.02 0.00 0.01 0.01 0.00
-6.0: 0.20 0.03 0.00 0.02 0.01 0.00
-5.8: 0.22 0.04 0.00 0.02 0.02 0.01
-5.6: 0.27 0.05 0.00 0.02 0.02 0.01
-5.4: 0.21 0.04 0.00 0.01 0.02 0.01
-5.2: 0.20 0.04 0.00 0.01 0.02 0.01
-5.0: 0.21 0.04 0.00 0.01 0.02 0.01
-4.8: 0.16 0.03 0.00 0.00 0.01 0.01
-4.6: 0.28 0.06 0.00 0.00 0.02 0.03
-4.4: 0.03 0.01 0.00 0.00 0.00 0.00
-3.8: 0.04 0.00 0.00 0.01 0.00 0.00
-3.6: 0.13 0.00 0.00 0.02 0.01 0.00
-3.4: 0.19 0.00 0.00 0.03 0.01 0.01
-3.2: 0.25 0.00 0.00 0.04 0.02 0.01
-3.0: 0.36 0.00 0.00 0.05 0.03 0.03
-2.8: 0.44 0.01 0.00 0.06 0.04 0.04
-2.6: 0.49 0.01 0.00 0.06 0.04 0.05
-2.4: 0.62 0.01 0.00 0.07 0.05 0.08
-2.2: 0.40 0.00 0.00 0.04 0.03 0.05
-2.0: 0.40 0.00 0.00 0.03 0.04 0.06
-1.8: 0.64 0.00 0.00 0.05 0.07 0.11
-1.6: 0.87 0.00 0.01 0.04 0.09 0.18
-1.4: 0.93 0.00 0.01 0.03 0.09 0.21
-1.2: 0.84 0.00 0.01 0.03 0.08 0.22
-1.0: 0.95 0.00 0.01 0.03 0.09 0.28
-0.8: 1.00 0.00 0.02 0.03 0.10 0.30
-0.6: 1.10 0.00 0.03 0.03 0.13 0.33
-0.4: 1.08 0.00 0.03 0.02 0.15 0.33
-0.2: 0.97 0.00 0.03 0.01 0.12 0.30
0.0: 1.05 0.00 0.04 0.01 0.11 0.35
0.2: 0.88 0.00 0.04 0.01 0.09 0.29
0.4: 0.84 0.00 0.05 0.01 0.08 0.26
0.6: 0.84 0.00 0.05 0.01 0.09 0.29
0.8: 1.03 0.00 0.06 0.01 0.10 0.39
1.0: 1.40 0.00 0.07 0.02 0.12 0.60
1.2: 1.37 0.00 0.07 0.02 0.09 0.64
1.4: 1.34 0.00 0.06 0.01 0.09 0.65
1.6: 1.68 0.00 0.09 0.02 0.12 0.81
1.8: 1.76 0.00 0.09 0.02 0.13 0.89
2.0: 1.48 0.00 0.09 0.01 0.11 0.72
2.2: 1.30 0.00 0.08 0.01 0.10 0.64
2.4: 1.11 0.00 0.07 0.01 0.10 0.55
2.6: 0.87 0.00 0.07 0.01 0.07 0.43
2.8: 0.86 0.00 0.07 0.01 0.08 0.43
3.0: 0.84 0.00 0.06 0.01 0.06 0.44
3.2: 0.92 0.01 0.08 0.01 0.06 0.47
3.4: 0.93 0.01 0.11 0.01 0.06 0.44

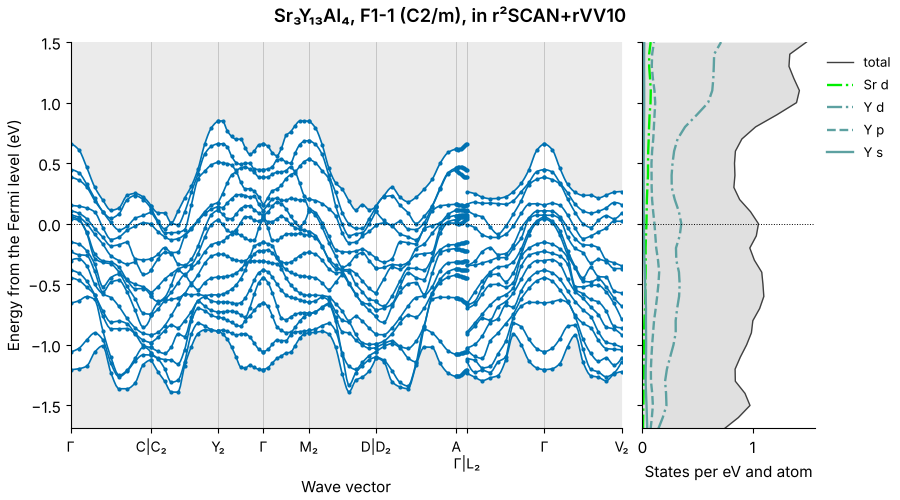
Bands and density of states of F1-1, in its cell of 20 atoms. It is a metal. Dots are calculated levels and lines join them in order of energy; only 16 bands round the Fermi level were kept, and any others lie in the grey areas.

F1-23, an ordering of polymorph F1, has 60 atoms in the cell that was calculated.
Its relaxation, from the learned potential's structure, with the volume in Å³/atom, the pressure in GPa, the largest force in eV/Å and the energy in meV/atom above the last step's:
30.751 +0.16 1.011 +39.33
31.370 -0.61 0.999 +37.77
31.432 -0.51 0.800 +25.21
31.530 -0.50 0.659 +15.79
31.508 -0.24 0.451 +7.02
31.508 -0.24 0.450 +7.02
31.508 -0.24 0.448 +7.02
32.142 -0.96 0.436 +7.99
31.567 -0.09 0.190 +1.42
31.616 +0.05 0.045 +0.06
31.684 -0.17 0.010 -0.01
31.623 +0.12 0.019 +0.02
31.646 +0.04 0.003 0.00
Relaxed:
P1; a 8.482, b 8.483, c 26.685, α 85.6, β 85.5, γ 83.9
Sr 0.227 0.219 0.573
Sr 0.833 0.163 0.506
Sr 0.889 0.557 0.572
Sr 0.496 0.507 0.508
Sr 0.729 0.392 0.362
Sr 0.795 0.785 0.433
Sr 0.170 0.828 0.507
Sr 0.386 0.728 0.362
Sr 0.434 0.112 0.434
Y 0.890 0.226 0.129
Y 0.834 0.168 0.999
Y 0.223 0.225 0.050
Y 0.112 0.445 0.947
Y 0.053 0.385 0.820
Y 0.443 0.439 0.871
Y 0.335 0.667 0.769
Y 0.277 0.609 0.646
Y 0.997 0.329 0.690
Y 0.062 0.072 0.353
Y 0.113 0.432 0.428
Y 0.323 0.330 0.310
Y 0.001 0.000 0.231
Y 0.282 0.285 0.176
Y 0.559 0.560 0.128
Y 0.501 0.501 0.999
Y 0.891 0.557 0.049
Y 0.776 0.777 0.948
Y 0.720 0.719 0.820
Y 0.107 0.777 0.871
Y 0.001 0.999 0.767
Y 0.931 0.934 0.645
Y 0.663 0.663 0.690
Y 0.997 0.667 0.309
Y 0.663 0.335 0.231
Y 0.950 0.615 0.177
Y 0.226 0.893 0.128
Y 0.167 0.834 0.999
Y 0.557 0.891 0.050
Y 0.444 0.109 0.948
Y 0.386 0.053 0.820
Y 0.776 0.108 0.870
Y 0.667 0.333 0.768
Y 0.603 0.262 0.646
Y 0.557 0.888 0.581
Y 0.332 0.995 0.690
Y 0.670 0.998 0.307
Y 0.333 0.666 0.231
Y 0.613 0.951 0.177
Al 0.225 0.559 0.088
Al 0.109 0.111 0.910
Al 0.328 0.328 0.733
Al 0.004 0.341 0.262
Al 0.892 0.892 0.088
Al 0.777 0.442 0.910
Al 0.996 0.660 0.733
Al 0.675 0.676 0.262
Al 0.558 0.226 0.088
Al 0.442 0.775 0.909
Al 0.661 0.992 0.734
Al 0.341 0.008 0.263
Sr has 11 to 13 neighbours at 3.43–4.47 Å (uncounted ones from 4.57); Y has 10 to 14 neighbours at 3.07–4.31 Å (uncounted ones from 3.97); Al has 8 neighbours at 3.07–3.51 Å.

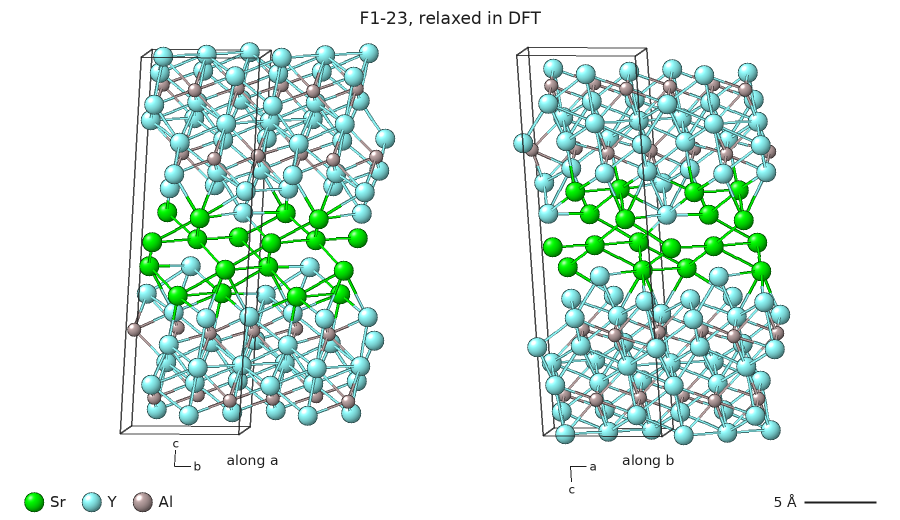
F1-23, relaxed in DFT, seen along a (left) and along b (right), with its conventional cell outlined.

Volume 31.65 Å³/atom. Energy +9.6 meV/atom above DFT's lowest, where the learned potential had +9.5 above its own lowest of these.
On the final k-mesh, 4×4×2, the largest force is 0.029 eV/Å.
It is a metal, with 1.022 states per eV and atom at the Fermi level, whose weight in the atoms' spheres is 64% Y d, 21% Y p and 7% Sr d.
The relaxation and the bands in r²SCAN+rVV10 took 20611 s on 16 CPU cores (AMD EPYC), not counting earlier runs of it.
The density of states per eV and atom, smeared by 0.1 eV, against the energy in eV from the Fermi level. An orbital's share counts only what lies in the atoms' spheres. Energies with no states are left out. Columns: total, Al s, Y s, Y p, Y d, Sr d.
-6.6: 0.03 0.00 0.00 0.00 0.00 0.00
-6.4: 0.08 0.01 0.01 0.00 0.00 0.00
-6.2: 0.11 0.02 0.01 0.01 0.00 0.00
-6.0: 0.19 0.03 0.02 0.01 0.00 0.00
-5.8: 0.21 0.04 0.02 0.01 0.00 0.00
-5.6: 0.26 0.05 0.02 0.02 0.01 0.00
-5.4: 0.21 0.04 0.01 0.02 0.01 0.00
-5.2: 0.19 0.04 0.01 0.02 0.01 0.00
-5.0: 0.17 0.04 0.01 0.01 0.01 0.00
-4.8: 0.19 0.04 0.00 0.01 0.02 0.00
-4.6: 0.24 0.05 0.00 0.02 0.02 0.00
-4.4: 0.09 0.02 0.00 0.01 0.01 0.00
-4.2: 0.01 0.00 0.00 0.00 0.00 0.00
-4.0: 0.01 0.00 0.00 0.00 0.00 0.00
-3.8: 0.06 0.00 0.01 0.00 0.00 0.00
-3.6: 0.13 0.00 0.02 0.01 0.00 0.00
-3.4: 0.18 0.00 0.03 0.01 0.01 0.00
-3.2: 0.24 0.00 0.04 0.02 0.01 0.00
-3.0: 0.32 0.00 0.05 0.03 0.02 0.00
-2.8: 0.40 0.01 0.05 0.03 0.04 0.00
-2.6: 0.53 0.01 0.07 0.04 0.06 0.00
-2.4: 0.59 0.01 0.07 0.05 0.07 0.00
-2.2: 0.43 0.01 0.05 0.04 0.06 0.00
-2.0: 0.42 0.00 0.04 0.04 0.06 0.00
-1.8: 0.59 0.00 0.04 0.06 0.10 0.00
-1.6: 0.83 0.00 0.04 0.08 0.17 0.01
-1.4: 0.95 0.00 0.03 0.09 0.22 0.01
-1.2: 0.87 0.00 0.03 0.08 0.22 0.01
-1.0: 0.94 0.00 0.03 0.09 0.27 0.01
-0.8: 0.99 0.00 0.03 0.10 0.30 0.02
-0.6: 1.09 0.00 0.03 0.13 0.33 0.03
-0.4: 1.12 0.00 0.02 0.15 0.35 0.03
-0.2: 1.03 0.00 0.02 0.13 0.33 0.03
0.0: 1.04 0.00 0.01 0.11 0.34 0.04
0.2: 0.95 0.00 0.01 0.10 0.33 0.04
0.4: 0.82 0.00 0.01 0.09 0.28 0.04
0.6: 0.86 0.00 0.01 0.09 0.30 0.05
0.8: 0.98 0.00 0.01 0.09 0.37 0.06
1.0: 1.26 0.00 0.01 0.11 0.54 0.06
1.2: 1.33 0.00 0.02 0.10 0.61 0.07
1.4: 1.55 0.00 0.02 0.10 0.75 0.07

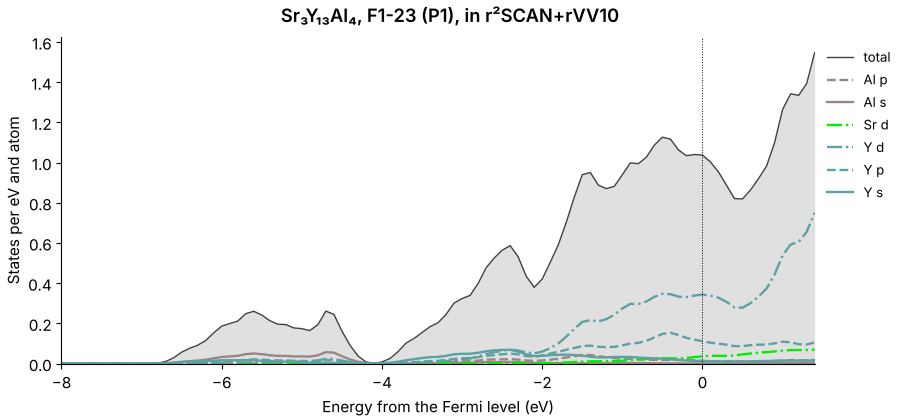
Density of states of F1-23, smeared by 0.1 eV. It is a metal. No bands along a path were calculated for this cell of 60 atoms.

F1-6, an ordering of polymorph F1, has 60 atoms in the cell that was calculated.
Its relaxation, from the learned potential's structure, with the volume in Å³/atom, the pressure in GPa, the largest force in eV/Å and the energy in meV/atom above the last step's:
31.257 +0.56 0.080 +1.38
31.886 -0.09 0.080 +0.57
31.886 -0.16 0.082 +0.57
31.253 +0.56 0.085 +1.39
31.748 +0.01 0.014 0.00
Relaxed:
P1; a 8.481, b 8.484, c 26.775, α 85.6, β 85.4, γ 83.9
Sr 0.277 0.603 0.639
Sr 0.239 0.222 0.564
Sr 0.818 0.159 0.491
Sr 0.105 0.441 0.425
Sr 0.938 0.943 0.638
Sr 0.874 0.541 0.566
Sr 0.505 0.503 0.486
Sr 0.555 0.890 0.562
Sr 0.158 0.837 0.487
Y 0.891 0.226 0.130
Y 0.833 0.166 0.002
Y 0.223 0.222 0.053
Y 0.109 0.443 0.952
Y 0.053 0.383 0.825
Y 0.440 0.443 0.874
Y 0.334 0.667 0.771
Y 0.998 0.335 0.694
Y 0.063 0.059 0.354
Y 0.337 0.334 0.311
Y 0.000 0.001 0.231
Y 0.280 0.283 0.181
Y 0.556 0.563 0.130
Y 0.499 0.500 0.002
Y 0.888 0.557 0.053
Y 0.777 0.775 0.951
Y 0.717 0.718 0.825
Y 0.109 0.774 0.873
Y 0.004 0.999 0.771
Y 0.671 0.663 0.694
Y 0.722 0.400 0.354
Y 0.765 0.790 0.417
Y 0.999 0.673 0.311
Y 0.665 0.336 0.231
Y 0.948 0.615 0.181
Y 0.228 0.891 0.130
Y 0.166 0.833 0.002
Y 0.558 0.892 0.052
Y 0.443 0.111 0.951
Y 0.384 0.049 0.825
Y 0.776 0.106 0.873
Y 0.667 0.333 0.772
Y 0.604 0.268 0.651
Y 0.342 0.005 0.693
Y 0.404 0.742 0.354
Y 0.451 0.101 0.418
Y 0.670 0.008 0.310
Y 0.331 0.667 0.234
Y 0.612 0.948 0.180
Al 0.222 0.557 0.091
Al 0.108 0.108 0.913
Al 0.326 0.327 0.739
Al 0.004 0.340 0.268
Al 0.892 0.891 0.091
Al 0.774 0.440 0.913
Al 0.992 0.658 0.740
Al 0.672 0.675 0.266
Al 0.557 0.227 0.091
Al 0.442 0.776 0.914
Al 0.663 0.991 0.740
Al 0.339 0.008 0.266
Sr has 11 or 12 neighbours at 3.45–4.48 Å (uncounted ones from 4.43); Y has 10 to 14 neighbours at 3.07–4.16 Å (uncounted ones from 3.99); Al has 8 neighbours at 3.07–3.53 Å.

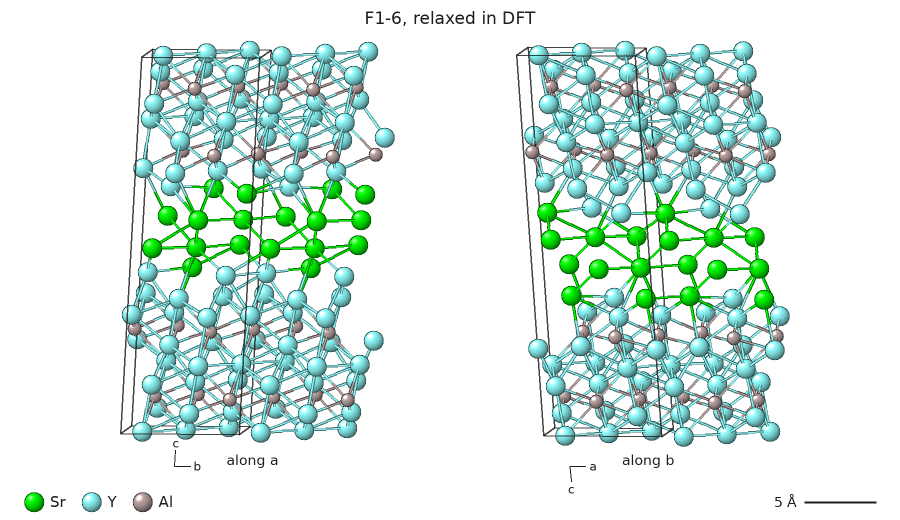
F1-6, relaxed in DFT, seen along a (left) and along b (right), with its conventional cell outlined.

Volume 31.75 Å³/atom. Energy +3.3 meV/atom above DFT's lowest, where the learned potential had +3.9 above its own lowest of these.
On the final k-mesh, 4×4×2, the largest force is 0.040 eV/Å.
It is a metal, with 1.001 states per eV and atom at the Fermi level, whose weight in the atoms' spheres is 64% Y d, 21% Y p and 7% Sr d.
The relaxation and the bands in r²SCAN+rVV10 took 41115 s on 16 CPU cores (AMD EPYC), not counting earlier runs of it.
The density of states per eV and atom, smeared by 0.1 eV, against the energy in eV from the Fermi level. An orbital's share counts only what lies in the atoms' spheres. Energies with no states are left out. Columns: total, Al s, Sr d, Y s, Y p, Y d.
-6.6: 0.03 0.00 0.00 0.00 0.00 0.00
-6.4: 0.08 0.01 0.00 0.01 0.00 0.00
-6.2: 0.12 0.02 0.00 0.01 0.01 0.00
-6.0: 0.19 0.03 0.00 0.02 0.01 0.00
-5.8: 0.21 0.04 0.00 0.02 0.01 0.00
-5.6: 0.26 0.05 0.00 0.02 0.02 0.01
-5.4: 0.21 0.04 0.00 0.01 0.02 0.01
-5.2: 0.19 0.04 0.00 0.01 0.02 0.01
-5.0: 0.17 0.04 0.00 0.01 0.01 0.01
-4.8: 0.20 0.04 0.00 0.00 0.01 0.02
-4.6: 0.24 0.05 0.00 0.00 0.02 0.02
-4.4: 0.09 0.02 0.00 0.00 0.01 0.01
-4.2: 0.01 0.00 0.00 0.00 0.00 0.00
-4.0: 0.01 0.00 0.00 0.00 0.00 0.00
-3.8: 0.06 0.00 0.00 0.01 0.00 0.00
-3.6: 0.12 0.00 0.00 0.02 0.01 0.00
-3.4: 0.18 0.00 0.00 0.03 0.01 0.01
-3.2: 0.25 0.00 0.00 0.04 0.02 0.01
-3.0: 0.32 0.00 0.00 0.05 0.03 0.02
-2.8: 0.40 0.01 0.00 0.05 0.03 0.04
-2.6: 0.53 0.01 0.00 0.07 0.04 0.06
-2.4: 0.58 0.01 0.00 0.07 0.05 0.07
-2.2: 0.44 0.01 0.00 0.05 0.04 0.06
-2.0: 0.43 0.00 0.00 0.04 0.04 0.06
-1.8: 0.59 0.00 0.00 0.04 0.06 0.10
-1.6: 0.83 0.00 0.01 0.04 0.08 0.18
-1.4: 0.95 0.00 0.01 0.03 0.09 0.22
-1.2: 0.86 0.00 0.01 0.03 0.08 0.22
-1.0: 0.94 0.00 0.01 0.03 0.09 0.27
-0.8: 1.02 0.00 0.02 0.03 0.11 0.30
-0.6: 1.08 0.00 0.02 0.03 0.13 0.33
-0.4: 1.11 0.00 0.02 0.02 0.15 0.34
-0.2: 1.04 0.00 0.03 0.02 0.13 0.33
0.0: 1.00 0.00 0.04 0.01 0.11 0.33
0.2: 0.97 0.00 0.04 0.01 0.10 0.33
0.4: 0.87 0.00 0.04 0.01 0.09 0.29
0.6: 0.83 0.00 0.05 0.01 0.09 0.29
0.8: 0.95 0.00 0.06 0.01 0.10 0.36
1.0: 1.23 0.00 0.06 0.01 0.11 0.52
1.2: 1.35 0.00 0.07 0.02 0.10 0.61
1.4: 1.55 0.00 0.07 0.02 0.10 0.75

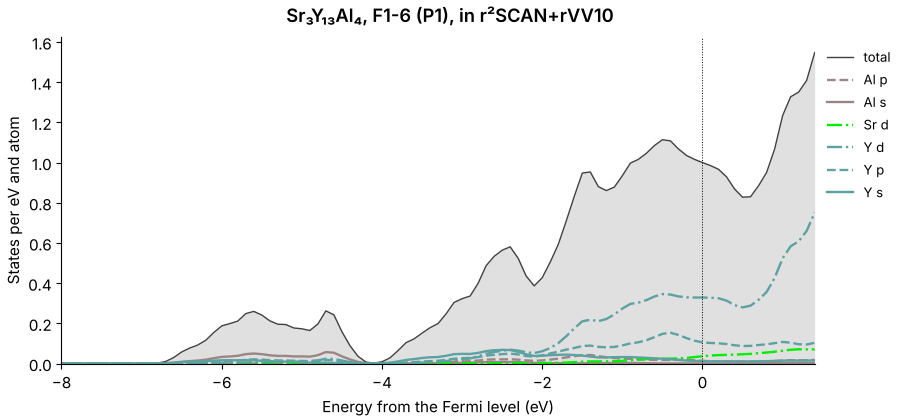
Density of states of F1-6, smeared by 0.1 eV. It is a metal. No bands along a path were calculated for this cell of 60 atoms.

F1-90, an ordering of polymorph F1, has 60 atoms in the cell that was calculated.
Relaxed:
P1; a 8.488, b 8.489, c 26.694, α 85.6, β 85.6, γ 83.9
Sr 0.774 0.775 0.427
Sr 0.830 0.172 0.491
Sr 0.939 0.939 0.636
Sr 0.544 0.891 0.567
Sr 0.492 0.492 0.497
Sr 0.228 0.228 0.564
Sr 0.947 0.616 0.181
Sr 0.172 0.830 0.491
Sr 0.891 0.543 0.567
Y 0.775 0.109 0.871
Y 0.832 0.169 0.999
Y 0.775 0.778 0.950
Y 0.554 0.887 0.053
Y 0.614 0.949 0.181
Y 0.552 0.554 0.129
Y 0.341 0.672 0.233
Y 0.389 0.734 0.359
Y 0.670 0.007 0.312
Y 0.660 0.660 0.691
Y 0.999 0.999 0.769
Y 0.719 0.719 0.822
Y 0.443 0.440 0.871
Y 0.503 0.498 0.999
Y 0.443 0.108 0.950
Y 0.222 0.224 0.051
Y 0.281 0.279 0.181
Y 0.224 0.895 0.129
Y 0.005 0.007 0.236
Y 0.076 0.071 0.359
Y 0.435 0.124 0.420
Y 0.340 0.342 0.312
Y 0.598 0.273 0.647
Y 0.335 0.998 0.691
Y 0.668 0.331 0.768
Y 0.383 0.052 0.822
Y 0.106 0.776 0.872
Y 0.166 0.833 0.000
Y 0.111 0.444 0.949
Y 0.889 0.555 0.051
Y 0.890 0.217 0.129
Y 0.668 0.334 0.234
Y 0.732 0.392 0.358
Y 0.124 0.434 0.421
Y 0.007 0.668 0.314
Y 0.274 0.598 0.647
Y 0.998 0.336 0.691
Y 0.331 0.667 0.769
Y 0.052 0.383 0.822
Al 0.441 0.774 0.911
Al 0.890 0.895 0.086
Al 0.669 0.672 0.274
Al 0.659 0.991 0.735
Al 0.108 0.109 0.911
Al 0.557 0.221 0.090
Al 0.344 0.009 0.269
Al 0.327 0.326 0.736
Al 0.777 0.444 0.911
Al 0.228 0.560 0.086
Al 0.007 0.337 0.272
Al 0.991 0.659 0.735
Sr has 10 to 14 neighbours at 3.29–4.37 Å (uncounted ones from 4.39); Y has 10 to 14 neighbours at 3.04–4.20 Å (uncounted ones from 4.02); Al has 8 neighbours at 3.04–3.44 Å.
Volume 31.71 Å³/atom. Energy +14.6 meV/atom above DFT's lowest, where the learned potential had +14.0 above its own lowest of these.
On the final k-mesh, 4×4×2, the largest force is 0.050 eV/Å.
It is a metal, with 1.024 states per eV and atom at the Fermi level, whose weight in the atoms' spheres is 63% Y d, 22% Y p and 7% Sr d.
The relaxation and the bands in r²SCAN+rVV10 took 21464 s on 16 CPU cores (AMD EPYC), not counting earlier runs of it.

F1-SQS, a special quasirandom structure of polymorph F1, has 60 atoms in the cell that was calculated.
Relaxed:
P1; a 8.533, b 8.565, c 25.799, α 86.3, β 86.4, γ 84.0
Sr 0.009 0.008 0.247
Sr 0.570 0.581 0.140
Sr 0.894 0.552 0.052
Sr 0.768 0.772 0.944
Sr 0.503 0.504 0.501
Sr 0.968 0.621 0.192
Sr 0.173 0.835 0.999
Sr 0.659 0.325 0.755
Sr 0.167 0.835 0.504
Y 0.897 0.224 0.136
Y 0.826 0.173 0.997
Y 0.230 0.223 0.056
Y 0.108 0.417 0.941
Y 0.050 0.376 0.807
Y 0.427 0.438 0.861
Y 0.314 0.654 0.753
Y 0.250 0.579 0.629
Y 0.212 0.223 0.560
Y 0.835 0.169 0.502
Y 0.986 0.306 0.670
Y 0.082 0.086 0.379
Y 0.102 0.437 0.445
Y 0.358 0.364 0.331
Y 0.290 0.291 0.193
Y 0.488 0.489 0.993
Y 0.706 0.715 0.806
Y 0.101 0.756 0.860
Y 0.986 0.977 0.755
Y 0.914 0.924 0.626
Y 0.884 0.544 0.564
Y 0.641 0.655 0.668
Y 0.755 0.407 0.377
Y 0.784 0.794 0.440
Y 0.024 0.677 0.336
Y 0.686 0.346 0.250
Y 0.234 0.898 0.136
Y 0.557 0.918 0.053
Y 0.434 0.111 0.939
Y 0.372 0.037 0.806
Y 0.765 0.095 0.862
Y 0.587 0.246 0.625
Y 0.571 0.899 0.558
Y 0.314 0.979 0.668
Y 0.411 0.762 0.376
Y 0.459 0.119 0.442
Y 0.681 0.026 0.332
Y 0.353 0.695 0.251
Y 0.607 0.977 0.193
Al 0.245 0.548 0.094
Al 0.099 0.095 0.897
Al 0.310 0.307 0.716
Al 0.029 0.351 0.289
Al 0.884 0.907 0.096
Al 0.767 0.429 0.899
Al 0.971 0.638 0.716
Al 0.688 0.691 0.289
Al 0.562 0.243 0.095
Al 0.435 0.773 0.897
Al 0.642 0.976 0.716
Al 0.356 0.037 0.287
Sr has 12 or 14 neighbours at 3.13–4.11 Å (uncounted ones from 4.01); Y has 11 to 14 neighbours at 2.99–4.19 Å (uncounted ones from 4.05); Al has 8 neighbours at 2.99–3.43 Å.
Volume 31.13 Å³/atom. Energy +83.6 meV/atom above DFT's lowest, where the learned potential had +77.7 above its own lowest of these.
On the final k-mesh, 4×4×2, the largest force is 0.035 eV/Å.
It is a metal, with 1.137 states per eV and atom at the Fermi level, whose weight in the atoms' spheres is 63% Y d, 23% Y p and 6% Sr d.
The relaxation and the bands in r²SCAN+rVV10 took 25260 s on 16 CPU cores (AMD EPYC), not counting earlier runs of it.

F2-1, one ordering of polymorph F2, has 20 atoms in the cell that was calculated.
Its relaxation, from the learned potential's structure, with the volume in Å³/atom, the pressure in GPa, the largest force in eV/Å and the energy in meV/atom above the last step's:
31.237 +0.57 0.093 +1.55
31.866 -0.17 0.086 +0.74
31.729 0.00 0.016 0.00
Relaxed:
Cm; a 12.681, b 3.761, c 26.693, α 90.0, β 94.4, γ 90.0
Sr 2a 0.424 0.000 0.237
Sr 2a 0.150 0.000 0.154
Sr 2a 0.194 0.500 0.307
Y 2a 0.243 0.000 0.426
Y 2a 0.124 0.000 0.689
Y 2a 0.387 0.500 0.102
Y 2a 0.494 0.500 0.837
Y 2a 0.475 0.500 0.383
Y 2a 0.462 0.000 0.607
Y 2a 0.219 0.000 0.024
Y 2a 0.157 0.500 0.921
Y 2a 0.182 0.000 0.556
Y 2a 0.435 0.500 0.969
Y 2a 0.403 0.500 0.504
Y 2a 0.394 0.000 0.728
Y 2a 0.223 0.500 0.798
Al 2a 0.333 0.000 0.884
Al 2a 0.284 0.500 0.642
Al 2a 0.041 0.500 0.053
Al 2a 0.078 0.500 0.470
Sr has 9 or 12 neighbours at 3.51–4.48 Å (uncounted ones from 3.50, among them Al); Y has 11 to 14 neighbours at 3.08–4.06 Å (uncounted ones from 3.92); Al has 8 neighbours at 3.08–3.50 Å.

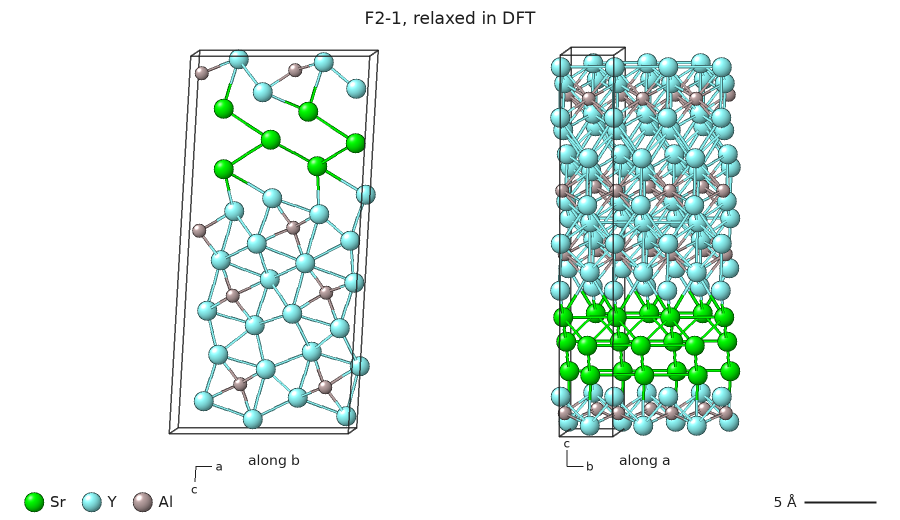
F2-1, relaxed in DFT, seen along b (left) and along a (right), with its conventional cell outlined.

Volume 31.73 Å³/atom. Energy +4.1 meV/atom above DFT's lowest, where the learned potential had +0.4 above its own lowest of these.
On the final k-mesh, 9×5×2, the largest force is 0.064 eV/Å.
It is a metal, with 1.091 states per eV and atom at the Fermi level, whose weight in the atoms' spheres is 62% Y d, 24% Y p and 6% Sr d.
The relaxation and the bands in r²SCAN+rVV10 took 13962 s on 16 CPU cores (Intel(R) Xeon(R) Processor @ 2.80GHz).
The bands nearest the Fermi level, in eV from it:
Γ: -0.49 -0.37 -0.30 -0.28 -0.27 -0.04 -0.02 -0.01 0.05 0.18 0.30 0.44 0.59 0.68 0.80 1.00
C: -0.99 -0.95 -0.85 -0.77 -0.68 -0.61 -0.50 -0.35 -0.30 0.00 0.05 0.07 0.19 0.28 0.40 0.52
C_2: -0.99 -0.95 -0.85 -0.77 -0.68 -0.61 -0.50 -0.35 -0.30 0.00 0.05 0.07 0.19 0.28 0.40 0.52
Y_2: -0.73 -0.71 -0.62 -0.46 -0.24 -0.12 -0.09 0.00 0.07 0.25 0.50 0.63 0.79 0.91 1.07 1.09
M_2: -0.75 -0.71 -0.60 -0.46 -0.24 -0.16 -0.10 0.04 0.11 0.23 0.45 0.67 0.74 0.99 1.07 1.09
D: -0.99 -0.95 -0.84 -0.77 -0.69 -0.64 -0.49 -0.35 -0.29 -0.01 0.04 0.09 0.17 0.34 0.35 0.52
D_2: -0.99 -0.95 -0.84 -0.77 -0.69 -0.64 -0.49 -0.35 -0.29 -0.01 0.04 0.09 0.17 0.34 0.35 0.52
A: -0.43 -0.41 -0.35 -0.28 -0.19 -0.07 -0.01 0.02 0.04 0.19 0.32 0.41 0.54 0.71 0.79 0.95
L_2: -1.03 -1.02 -0.91 -0.78 -0.73 -0.64 -0.57 -0.37 -0.28 -0.01 0.02 0.24 0.26 0.29 0.45 0.54
V_2: -1.04 -1.01 -0.89 -0.80 -0.74 -0.67 -0.51 -0.39 -0.29 0.00 0.06 0.17 0.28 0.29 0.47 0.54
0.5 of the way from Γ to C: -0.93 -0.84 -0.61 -0.56 -0.36 -0.29 -0.20 -0.17 -0.15 -0.11 -0.03 0.09 0.14 0.20 0.33 0.52
0.5 of the way from C_2 to Y_2: -0.91 -0.76 -0.57 -0.53 -0.49 -0.44 -0.29 -0.23 -0.18 -0.04 0.03 0.11 0.16 0.31 0.46 0.50
0.5 of the way from Y_2 to Γ: -0.79 -0.66 -0.43 -0.40 -0.32 -0.19 -0.01 0.07 0.18 0.25 0.44 0.51 0.57 0.72 0.89 1.03
0.5 of the way from Γ to M_2: -0.77 -0.61 -0.44 -0.40 -0.32 -0.18 0.00 0.07 0.19 0.24 0.40 0.50 0.62 0.72 0.89 1.01
0.5 of the way from M_2 to D: -0.88 -0.73 -0.58 -0.50 -0.49 -0.46 -0.30 -0.26 -0.14 -0.05 0.06 0.06 0.18 0.36 0.39 0.54
0.5 of the way from D_2 to A: -0.95 -0.86 -0.64 -0.47 -0.35 -0.29 -0.26 -0.19 -0.13 -0.08 -0.02 0.10 0.17 0.18 0.26 0.49
0.5 of the way from A to Γ: -0.46 -0.39 -0.33 -0.28 -0.22 -0.06 -0.02 0.01 0.04 0.19 0.31 0.42 0.56 0.69 0.79 0.96
0.5 of the way from L_2 to Γ: -0.79 -0.75 -0.59 -0.54 -0.52 -0.40 -0.32 -0.24 -0.19 -0.09 0.02 0.11 0.20 0.25 0.35 0.47
0.5 of the way from Γ to V_2: -0.78 -0.73 -0.61 -0.56 -0.52 -0.39 -0.34 -0.24 -0.13 -0.09 0.02 0.08 0.18 0.28 0.33 0.49
The density of states per eV and atom, smeared by 0.1 eV, against the energy in eV from the Fermi level. An orbital's share counts only what lies in the atoms' spheres. Energies with no states are left out. Columns: total, Al s, Sr d, Y s, Y p, Y d.
-6.6: 0.03 0.00 0.00 0.00 0.00 0.00
-6.4: 0.10 0.02 0.00 0.01 0.00 0.00
-6.2: 0.11 0.02 0.00 0.01 0.01 0.00
-6.0: 0.19 0.03 0.00 0.02 0.01 0.00
-5.8: 0.27 0.05 0.00 0.02 0.02 0.01
-5.6: 0.23 0.04 0.00 0.01 0.02 0.01
-5.4: 0.21 0.04 0.00 0.01 0.02 0.01
-5.2: 0.18 0.03 0.00 0.01 0.01 0.01
-5.0: 0.20 0.04 0.00 0.01 0.02 0.01
-4.8: 0.12 0.03 0.00 0.00 0.01 0.01
-4.6: 0.29 0.06 0.00 0.00 0.02 0.03
-4.4: 0.08 0.02 0.00 0.00 0.01 0.01
-4.0: 0.01 0.00 0.00 0.00 0.00 0.00
-3.8: 0.06 0.00 0.00 0.01 0.00 0.00
-3.6: 0.16 0.00 0.00 0.03 0.01 0.00
-3.4: 0.18 0.00 0.00 0.03 0.01 0.01
-3.2: 0.23 0.00 0.00 0.04 0.02 0.01
-3.0: 0.35 0.00 0.00 0.05 0.03 0.02
-2.8: 0.44 0.01 0.00 0.06 0.04 0.04
-2.6: 0.47 0.01 0.00 0.06 0.04 0.05
-2.4: 0.57 0.01 0.00 0.07 0.05 0.07
-2.2: 0.44 0.01 0.00 0.05 0.04 0.06
-2.0: 0.43 0.00 0.00 0.04 0.04 0.06
-1.8: 0.68 0.00 0.00 0.05 0.07 0.12
-1.6: 0.84 0.00 0.01 0.04 0.08 0.17
-1.4: 0.83 0.00 0.01 0.03 0.08 0.19
-1.2: 0.83 0.00 0.01 0.03 0.08 0.21
-1.0: 0.94 0.00 0.02 0.03 0.08 0.27
-0.8: 1.04 0.00 0.02 0.03 0.10 0.32
-0.6: 1.03 0.00 0.02 0.03 0.12 0.31
-0.4: 1.08 0.00 0.03 0.02 0.14 0.33
-0.2: 1.09 0.00 0.03 0.02 0.15 0.34
0.0: 1.11 0.00 0.04 0.01 0.14 0.37
0.2: 1.04 0.00 0.04 0.01 0.13 0.34
0.4: 0.83 0.00 0.04 0.01 0.09 0.28
0.6: 0.87 0.00 0.04 0.01 0.10 0.31
0.8: 1.06 0.00 0.05 0.01 0.12 0.42
1.0: 1.19 0.00 0.06 0.01 0.10 0.50
1.2: 1.32 0.00 0.07 0.01 0.09 0.59
1.4: 1.39 0.00 0.08 0.01 0.09 0.64
1.6: 1.59 0.00 0.09 0.01 0.10 0.76

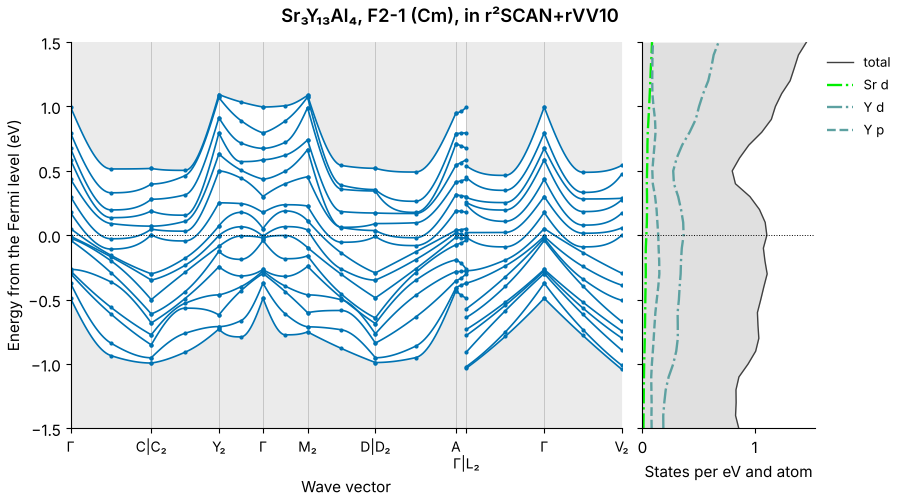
Bands and density of states of F2-1, in its cell of 20 atoms. It is a metal. Dots are calculated levels and lines join them in order of energy; only 16 bands round the Fermi level were kept, and any others lie in the grey areas.
